# Isotope shifts of the vibrations: Cs3ReS3F, polymorph S3

The nominal charges in Cs3ReS3F are Cs +1, Re +4, S -2 and F -1.

The modes are from r²SCAN+rVV10, in our DFT code.

Changing an isotope changes the masses and leaves the force constants alone, so the shifts show which atoms each line belongs to. The dynamical matrix was built again from the force constants that were calculated for the vibrations at Γ, with each of the elements below in turn given another mass, and modes were paired by the overlap of their eigenvectors. A star marks a pair whose squared overlap is under 0.7, where the new mass mixes neighbouring modes and the shift means little. The masses are physical constants.

| Element | Usual mass (amu) | Substituted mass (amu) |
| --- | --- | --- |
| S | 32.060 | 33.968 |

| cm⁻¹ | Symmetry | S's share (%), and shift with ³⁴S (cm⁻¹) |
| --- | --- | --- |
| 23.8 | A′ | 11, -0.07 |
| 40.2 | A″ | 2, -0.02 |
| 41.1 | A′ | 1, -0.01 |
| 44.0 | A″ | 5, -0.07 |
| 45.8 | A′ | 5, -0.07 |
| 49.2 | A′ | 3, -0.04 |
| 53.0 | A″ | 24, -0.37 |
| 57.9 | A′ | 7, -0.13 |
| 63.6 | A′ | 2, -0.04 |
| 64.2 | A″ | 27, -0.54 |
| 66.6 | A′ | 10, -0.20 |
| 70.3 | A″ | 21, -0.42 |
| 70.8 | A′ | 3, -0.06 |
| 73.0 | A′ | 6, -0.12 |
| 74.4 | A″ | 5, -0.10 |
| 78.3 | A′ | 8, -0.19 |
| 81.9 | A′ | 6, -0.15 |
| 84.9 | A″ | 49, -1.22 |
| 90.6 | A″ | 13, -0.33 |
| 99.6 | A′ | 11, -0.38 |
| 108.6 | A′ | 67, -1.97 |
| 113.8 | A″ | 80, -2.66 |
| 118.2 | A″ | 5, -0.11 |
| 139.8 | A′ | 90, -3.62 |
| 144.9 | A″ | 7, -0.38 |
| 145.4 | A′ | 13, -0.86 |
| 150.2 | A′ | 88, -3.43 |
| 160.5 | A″ | 80, -3.59 |
| 165.0 | A′ | 19, -1.11 |
| 171.4 | A′ | 95, -4.59 |
| 172.5 | A″ | 94, -4.62 |
| 181.5 | A″ | 80, -4.13 |
| 182.3 | A′ | 86, -4.37 |
| 185.9 | A″ | 55, -3.10 |
| 190.2 | A″ | 9, -0.28 |
| 191.0 | A′ | 77, -4.12 |
| 191.8 | A″ | 77, -4.21 |
| 216.9 | A′ | 5, -0.24 |
| 262.6 | A′ | 5, -0.38 |
| 426.4 | A″ | 78, -9.44 |
| 432.7 | A″ | 79, -9.67 |
| 436.2 | A′ | 79, -9.84 |
| 443.5 | A′ | 79, -9.90 |
| 444.1 | A″ | 95, -11.95 |
| 457.2 | A′ | 97, -12.66 |

For a small change of mass, or a mode that the element dominates, and unless the mode mixes with a near one of its own symmetry, a shift is close to ω[√(1 − s(1 − m/m′)) − 1], where m and m′ are the two masses and s is the element's share of the kinetic energy. That is exact for a diatomic molecule, and for any mode to first order in the change of mass. For the mode at 457 cm⁻¹ (A′) with ³⁴S that is 457.2 × [√(1 − 0.974 × 0.0562) − 1] = -12.68 cm⁻¹, against -12.66 from the whole matrix. The shifts are harmonic, and leave out the change of volume and the disorder of a mixture of isotopes.

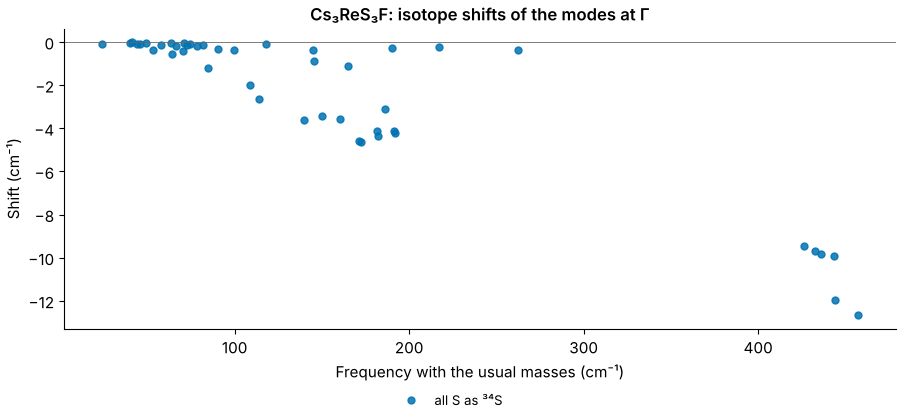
How far each real mode at Γ of polymorph S3 of Cs3ReS3F moves when all atoms of one element are given another isotope's mass.
